# Polymorphs under pressure: Lu6GeAu, polymorph F1

DFT here is VASP in r²SCAN+rVV10.

Lu6GeAu is treated as an alloy, with no charges.

## The polymorphs of Lu6GeAu under pressure

Pressure favours the denser polymorph, since its free energy rises at a rate equal to its volume. All are counted from F1, which has the lowest free energy at 300 K among those calculated in DFT, though it need not have the lowest static energy. To first order, one that lies ΔF above it and differs in volume by ΔV overtakes it at P = −ΔF/ΔV, where one GPa times one Å³ is 6.2415 meV. The static energy ΔE gives a second estimate, without vibrations or the orderings' entropy.

No new runs are needed for this. A static energy is that of the polymorph's lowest state, as it was relaxed for the ranking in r²SCAN+rVV10, with no spin–orbit coupling, and a volume is the mean over its states by their shares at 300 K. The free energies are those of the polymorphs' ranking, which adds the learned potential's harmonic vibrations and the orderings' entropy to DFT's energies. A relaxation settles a volume only roughly, so a ΔV within a chosen 0.5%, here 0.128 Å³/atom, is taken to leave the crossing unresolved.

| polymorph | volume (Å³/atom) | ΔV (Å³/atom) | ΔF at 300 K (meV/atom) | static ΔE (meV/atom) | crossing at 300 K (GPa) | static crossing (GPa) |
| --- | --- | --- | --- | --- | --- | --- |
| F1 | 25.690 | 0.000 | 0.00 | 0.00 | — | — |
| F2 | 25.440 | -0.250 | +8.31 | +10.22 | 5.33 | 6.55 |
| F3 | 25.250 | -0.440 | +9.70 | +12.75 | 3.53 | 4.64 |
| S152 | 25.601 | -0.089 | +12.01 | +13.30 | unresolved | unresolved |

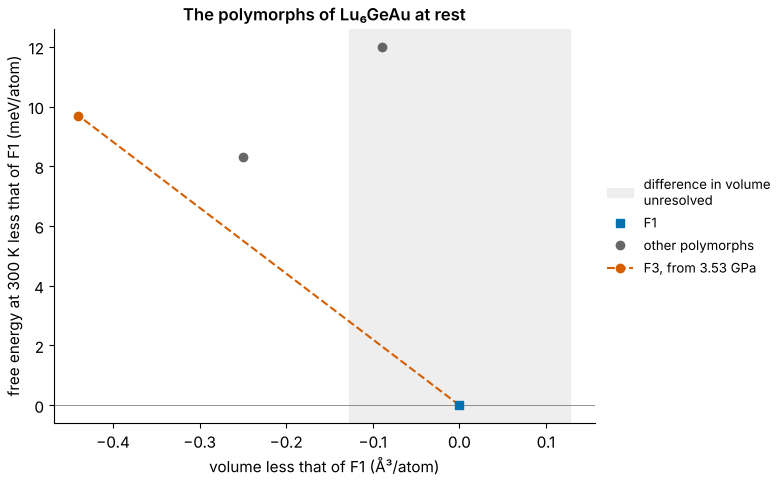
Each polymorph's free energy at 300 K against its static volume, both counted from those of F1. Pressure favours the points to the left. A dashed line leads to each polymorph that takes over, and its steepness is proportional to the pressure at which it does.

First order neglects that two polymorphs may compress differently, so it holds only at a pressure that is small beside the bulk modulus. That of F1's main ordering is 62.9 GPa, and the order is followed to a fifth of it, 12.6 GPa. At 300 K, F3 takes over from F1 at 9.70/(0.440 × 6.2415) = 3.53 GPa. Moving their difference in volume by 0.128 either way makes that 2.74 to 4.98 GPa, and each meV per atom of error in their free energies moves it by 0.36 GPa. Allowing for a volume that is up to 0.128 Å³/atom smaller than calculated, F2 might overtake F1 below 3.53 GPa.

### How far to trust it

The thermal terms are the learned potential's and harmonic, which is poor for a polymorph with soft modes, and nothing here measures their error. The volumes are static ones at rest, so thermal expansion is left out. Only polymorphs that were calculated in DFT are compared, so a denser one that is high at rest would be missed, and so would decomposition into other compounds.
